# Infrared spectrum and reflectivity: Be3V3Cu2IO12, polymorph S1

The nominal charges in Be3V3Cu2IO12 are Be +2, V +5, Cu +2, I -1 and O -2.

## The lines

A vibration absorbs infrared light if it moves charge. Its dipole p is the sum over the atoms of the Born charge times the mass-weighted eigenvector over the root of the mass. The modes are from r²SCAN+rVV10 with a Hubbard U of 3.54 eV on Cu and the Born charges from HSE06, both in our DFT code. A line's strength, averaged over directions, is 974.88 |p|² in km/mol of cells, with p in e/√amu. For the strongest, at 682 cm⁻¹ (A), that is 974.88 × 6.29147 = 6133.4 km/mol, or 3066.7 for each of the cell's 2 formula units.

The log of the vibrations tells of the spins and the U.

| cm⁻¹ | µm | Symmetry | Strength (km/mol per formula unit) | Share of all (%) | Share along x, y, z (%) | Kinetic energy and motion |
| --- | --- | --- | --- | --- | --- | --- |
| 65.2 | 153.3 | E (⊥ c) | 0.0827 | 0.0 | 50 0 50 | I 70% |
| 74.7 | 133.9 | E (⊥ c) | 0.741 | 0.0 | 50 0 50 | O 39%, I 36%, Cu 16% |
| 83.5 | 119.7 | A (∥ c) | 0.118 | 0.0 | 0 100 0 | I 55%, O 19% |
| 91.5 | 109.3 | E (⊥ c) | 6.53 | 0.0 | 50 0 50 | O 46%, V 26%, Cu 20% |
| 93.0 | 107.5 | A (∥ c) | 0.310 | 0.0 | 0 100 0 | O 81% |
| 114.2 | 87.6 | E (⊥ c) | 9.13 | 0.0 | 50 0 50 | Cu 39%, O 35%, V 20% |
| 120.7 | 82.8 | E (⊥ c) | 24.2 | 0.1 | 50 0 50 | O 42%, I 24%, Cu 21% |
| 130.4 | 76.7 | A (∥ c) | 28.5 | 0.1 | 0 100 0 | Cu 57%, O 24%, V 16% |
| 133.3 | 75.0 | E (⊥ c) | 16.1 | 0.1 | 50 0 50 | O 46%, Cu 23%, V 19% |
| 133.9 | 74.7 | A (∥ c) | 30.7 | 0.1 | 0 100 0 | O 43%, V 35% |
| 154.8 | 64.6 | E (⊥ c) | 34.2 | 0.2 | 50 0 50 | O 54%, V 28% |
| 155.8 | 64.2 | A (∥ c) | 6.66 | 0.0 | 0 100 0 | Cu 40%, O 32%, V 19% |
| 186.2 | 53.7 | E (⊥ c) | 27.3 | 0.1 | 50 0 50 | O 42%, Cu 31%, V 16% |
| 192.7 | 51.9 | A (∥ c) | 15.8 | 0.1 | 0 100 0 | O 43%, Cu 39% |
| 193.8 | 51.6 | E (⊥ c) | 14.3 | 0.1 | 50 0 50 | O 66%, V 22% |
| 200.9 | 49.8 | A (∥ c) | 1.07 | 0.0 | 0 100 0 | O 78% |
| 208.8 | 47.9 | E (⊥ c) | 34.8 | 0.2 | 50 0 50 | O 39%, Cu 33% |
| 228.4 | 43.8 | A (∥ c) | 60.8 | 0.3 | 0 100 0 | Cu 34%, V 30%, O 28% |
| 228.9 | 43.7 | E (⊥ c) | 57.6 | 0.3 | 50 0 50 | O 74% |
| 242.1 | 41.3 | A (∥ c) | 6.25 | 0.0 | 0 100 0 | O 70%, Cu 20% |
| 253.7 | 39.4 | E (⊥ c) | 19.3 | 0.1 | 50 0 50 | O 65%, Cu 15% |
| 268.4 | 37.3 | A (∥ c) | 37.9 | 0.2 | 0 100 0 | O 61%, V 20% |
| 285.2 | 35.1 | E (⊥ c) | 18.7 | 0.1 | 50 0 50 | O 85% |
| 293.8 | 34.0 | A (∥ c) | 5.16 | 0.0 | 0 100 0 | O 68%, V 19% |
| 304.5 | 32.8 | E (⊥ c) | 14.3 | 0.1 | 50 0 50 | O 74% |
| 324.1 | 30.9 | E (⊥ c) | 28.9 | 0.1 | 50 0 50 | O 61%, V 24% |
| 331.6 | 30.2 | E (⊥ c) | 1.59 | 0.0 | 50 0 50 | O 70%, V 17% |
| 341.8 | 29.3 | A (∥ c) | 93.3 | 0.4 | 0 100 0 | O 80%, V 19% |
| 361.3 | 27.7 | E (⊥ c) | 146 | 0.7 | 50 0 50 | O 77% |
| 365.5 | 27.4 | A (∥ c) | 5.55 | 0.0 | 0 100 0 | O 83% |
| 377.5 | 26.5 | A (∥ c) | 2.27 | 0.0 | 0 100 0 | O 97% |
| 390.9 | 25.6 | E (⊥ c) | 47.6 | 0.2 | 50 0 50 | O 81% |
| 399.2 | 25.0 | A (∥ c) | 6.26 | 0.0 | 0 100 0 | O 79% |
| 410.5 | 24.4 | E (⊥ c) | 380 | 1.7 | 50 0 50 | O 70%, V 23% |
| 414.4 | 24.1 | A (∥ c) | 380 | 1.7 | 0 100 0 | O 87% |
| 428.5 | 23.3 | E (⊥ c) | 222 | 1.0 | 50 0 50 | O 80% |
| 430.1 | 23.2 | A (∥ c) | 0.0429 | 0.0 | 0 100 0 | O 89% |
| 460.8 | 21.7 | E (⊥ c) | 377 | 1.7 | 50 0 50 | O 70%, V 22% |
| 478.4 | 20.9 | A (∥ c) | 37.2 | 0.2 | 0 100 0 | O 84% |
| 497.7 | 20.1 | A (∥ c) | 2.34 | 0.0 | 0 100 0 | O 86% |
| 619.9 | 16.1 | E (⊥ c) | 1868 | 8.4 | 50 0 50 | Be 78%, O 18%; stretches Be–O |
| 631.2 | 15.8 | A (∥ c) | 16.8 | 0.1 | 0 100 0 | Be 71%, O 23%; stretches Be–O |
| 636.5 | 15.7 | E (⊥ c) | 203 | 0.9 | 50 0 50 | Be 72%, O 27%; stretches Be–O |
| 681.4 | 14.7 | A (∥ c) | 21.9 | 0.1 | 0 100 0 | Be 74%, O 25%; stretches Be–O |
| 682.2 | 14.7 | A (∥ c) | 3067 | 13.8 | 0 100 0 | Be 74%, O 25%; stretches Be–O |
| 683.1 | 14.6 | E (⊥ c) | 1180 | 5.3 | 50 0 50 | Be 58%, O 37%; stretches Be–O |
| 690.0 | 14.5 | E (⊥ c) | 66.0 | 0.3 | 50 0 50 | Be 70%, O 28%; stretches Be–O |
| 712.8 | 14.0 | A (∥ c) | 1779 | 8.0 | 0 100 0 | O 59%, V 35%; stretches V–O |
| 722.0 | 13.9 | A (∥ c) | 758 | 3.4 | 0 100 0 | Be 80%, O 15%; stretches Be–O |
| 736.7 | 13.6 | E (⊥ c) | 2940 | 13.2 | 50 0 50 | O 62%, V 28%; stretches V–O |
| 755.5 | 13.2 | E (⊥ c) | 1202 | 5.4 | 50 0 50 | O 46%, Be 33%, V 21%; stretches V–O |
| 784.9 | 12.7 | A (∥ c) | 603 | 2.7 | 0 100 0 | O 61%, V 22%, Be 17%; stretches V–O |
| 789.4 | 12.7 | E (⊥ c) | 505 | 2.3 | 50 0 50 | Be 56%, O 35%; stretches Be–O |
| 844.7 | 11.8 | E (⊥ c) | 976 | 4.4 | 50 0 50 | O 65%, V 21%; stretches V–O |
| 855.9 | 11.7 | A (∥ c) | 0.0515 | 0.0 | 0 100 0 | O 80%, V 19%; stretches V–O |
| 893.6 | 11.2 | E (⊥ c) | 2222 | 10.0 | 50 0 50 | O 67%, V 29%; stretches V–O |
| 903.4 | 11.1 | A (∥ c) | 59.9 | 0.3 | 0 100 0 | O 78%, V 19%; stretches V–O |
| 960.5 | 10.4 | A (∥ c) | 412 | 1.8 | 0 100 0 | O 87%; stretches V–O |
| 982.9 | 10.2 | E (⊥ c) | 669 | 3.0 | 50 0 50 | O 77%; stretches V–O and Be–O |
| 1029.4 | 9.7 | A (∥ c) | 20.3 | 0.1 | 0 100 0 | O 83%; stretches V–O |
| 1031.2 | 9.7 | E (⊥ c) | 1516 | 6.8 | 50 0 50 | O 79%; stretches V–O |

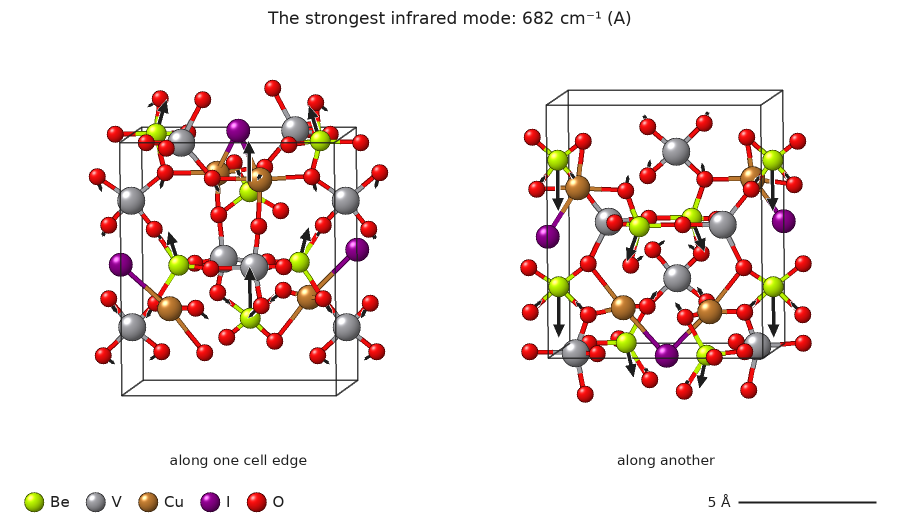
The strongest infrared mode of polymorph S1 of Be3V3Cu2IO12, at 682 cm⁻¹ (A). Its kinetic energy and motion: Be 74%, O 25%; stretches Be–O. The arrows give the atoms' displacements, much enlarged and seen along two edges of the cell. Those under 15% of the largest are left out.

## The spectrum

A line's oscillator tensor is S(αβ) = 4π(e²/4πε₀) p(α) p(β)/V, with e²/4πε₀ = 14.400 eV Å and V = 568.58 Å³, times 521.47² to put it in cm⁻². With ε∞, from the permittivity's run, in the last row:

| cm⁻¹ | S xx | yy | zz | yz | xz | xy |
| --- | --- | --- | --- | --- | --- | --- |
| 65.2 | 7 | 0 | 7 | 0 | 0 | 0 |
| 74.7 | 66 | 0 | 66 | 0 | 0 | 0 |
| 83.5 | 0 | 21 | 0 | 0 | 0 | 0 |
| 91.5 | 580 | 0 | 580 | 0 | 0 | 0 |
| 93.0 | 0 | 55 | 0 | 0 | 0 | 0 |
| 114.2 | 811 | 0 | 811 | 0 | 0 | 0 |
| 120.7 | 2149 | 0 | 2149 | 0 | 0 | 0 |
| 130.4 | 0 | 5059 | 0 | 0 | 0 | 0 |
| 133.3 | 1428 | 0 | 1428 | 0 | 0 | 0 |
| 133.9 | 0 | 5451 | 0 | 0 | 0 | 0 |
| 154.8 | 3034 | 0 | 3034 | 0 | 0 | 0 |
| 155.8 | 0 | 1182 | 0 | 0 | 0 | 0 |
| 186.2 | 2427 | 0 | 2427 | 0 | 0 | 0 |
| 192.7 | 0 | 2803 | 0 | 0 | 0 | 0 |
| 193.8 | 1274 | 0 | 1274 | 0 | 0 | 0 |
| 200.9 | 0 | 189 | 0 | 0 | 0 | 0 |
| 208.8 | 3085 | 0 | 3085 | 0 | 0 | 0 |
| 228.4 | 0 | 10790 | 0 | 0 | 0 | 0 |
| 228.9 | 5111 | 0 | 5111 | 0 | 0 | 0 |
| 242.1 | 0 | 1109 | 0 | 0 | 0 | 0 |
| 253.7 | 1714 | 0 | 1714 | 0 | 0 | 0 |
| 268.4 | 0 | 6734 | 0 | 0 | 0 | 0 |
| 285.2 | 1663 | 0 | 1663 | 0 | 0 | 0 |
| 293.8 | 0 | 917 | 0 | 0 | 0 | 0 |
| 304.5 | 1266 | 0 | 1266 | 0 | 0 | 0 |
| 324.1 | 2566 | 0 | 2566 | 0 | 0 | 0 |
| 331.6 | 141 | 0 | 141 | 0 | 0 | 0 |
| 341.8 | 0 | 16564 | 0 | 0 | 0 | 0 |
| 361.3 | 12958 | 0 | 12958 | 0 | 0 | 0 |
| 365.5 | 0 | 986 | 0 | 0 | 0 | 0 |
| 377.5 | 0 | 403 | 0 | 0 | 0 | 0 |
| 390.9 | 4221 | 0 | 4221 | 0 | 0 | 0 |
| 399.2 | 0 | 1112 | 0 | 0 | 0 | 0 |
| 410.5 | 33689 | 0 | 33689 | 0 | 0 | 0 |
| 414.4 | 0 | 67545 | 0 | 0 | 0 | 0 |
| 428.5 | 19751 | 0 | 19751 | 0 | 0 | 0 |
| 430.1 | 0 | 8 | 0 | 0 | 0 | 0 |
| 460.8 | 33460 | 0 | 33460 | 0 | 0 | 0 |
| 478.4 | 0 | 6610 | 0 | 0 | 0 | 0 |
| 497.7 | 0 | 416 | 0 | 0 | 0 | 0 |
| 619.9 | 165814 | 0 | 165814 | 0 | 0 | 0 |
| 631.2 | 0 | 2992 | 0 | 0 | 0 | 0 |
| 636.5 | 18052 | 0 | 18052 | 0 | 0 | 0 |
| 681.4 | 0 | 3890 | 0 | 0 | 0 | 0 |
| 682.2 | 0 | 544483 | 0 | 0 | 0 | 0 |
| 683.1 | 104790 | 0 | 104790 | 0 | 0 | 0 |
| 690.0 | 5863 | 0 | 5863 | 0 | 0 | 0 |
| 712.8 | 0 | 315871 | 0 | 0 | 0 | 0 |
| 722.0 | 0 | 134557 | 0 | 0 | 0 | 0 |
| 736.7 | 261016 | 0 | 261016 | 0 | 0 | 0 |
| 755.5 | 106679 | 0 | 106679 | 0 | 0 | 0 |
| 784.9 | 0 | 106996 | 0 | 0 | 0 | 0 |
| 789.4 | 44873 | 0 | 44873 | 0 | 0 | 0 |
| 844.7 | 86654 | 0 | 86654 | 0 | 0 | 0 |
| 855.9 | 0 | 9 | 0 | 0 | 0 | 0 |
| 893.6 | 197289 | 0 | 197289 | 0 | 0 | 0 |
| 903.4 | 0 | 10641 | 0 | 0 | 0 | 0 |
| 960.5 | 0 | 73116 | 0 | 0 | 0 | 0 |
| 982.9 | 59362 | 0 | 59362 | 0 | 0 | 0 |
| 1029.4 | 0 | 3606 | 0 | 0 | 0 | 0 |
| 1031.2 | 134552 | 0 | 134552 | 0 | 0 | 0 |
| ε∞ | 3.904 | 3.727 | 3.904 | 0.000 | 0.000 | 0.000 |

Each line is a damped oscillator, which adds S/(ω₀² − ω² − iγω) to ε∞. A harmonic calculation gives no γ, so for drawing and tabulating the curves it is set to 3 cm⁻¹ plus 2% of ω₀, which is a setting and not a result. The peaks' heights rest on that, and their areas don't. With the complex index N = √ε, the reflectivity at normal incidence is |(N − 1)/(N + 1)|² and the absorption coefficient is 4πω Im N, with ω in cm⁻¹. Where a line is strong enough for its longitudinal frequency to lie well above it compared with the damping, the real part of the permittivity along its polarisation is negative over much of the range between the two, so light of that polarisation is strongly reflected there (a reststrahlen band), with a peak reflectivity that depends on the assumed damping.

| cm⁻¹ | ε xx (real, imaginary) | ε yy (real, imaginary) | ε zz (real, imaginary) | Reflectivity along x, y, z (%) | Mean absorption (cm⁻¹) |
| --- | --- | --- | --- | --- | --- |
| 15 | 7.37, 0.01 | 7.73, 0.01 | 7.37, 0.01 | 21.3 22.2 21.3 | 0.191 |
| 30 | 7.41, 0.01 | 7.77, 0.01 | 7.41, 0.01 | 21.4 22.3 21.4 | 0.814 |
| 45 | 7.48, 0.02 | 7.83, 0.02 | 7.48, 0.02 | 21.6 22.4 21.6 | 2.08 |
| 60 | 7.61, 0.04 | 7.95, 0.03 | 7.61, 0.04 | 21.9 22.7 21.9 | 5.05 |
| 75 | 7.76, 0.26 | 8.14, 0.05 | 7.76, 0.26 | 22.3 23.1 22.3 | 32.1 |
| 90 | 8.40, 1.03 | 8.44, 0.14 | 8.40, 1.03 | 23.9 23.8 23.9 | 142 |
| 105 | 8.24, 0.29 | 8.95, 0.18 | 8.24, 0.29 | 23.4 24.9 23.4 | 58.1 |
| 120 | 8.08, 3.46 | 10.77, 0.80 | 8.08, 3.46 | 25.5 28.5 25.5 | 661 |
| 135 | 6.16, 1.65 | 2.28, 8.10 | 6.16, 1.65 | 19.1 34.1 19.1 | 1363 |
| 150 | 8.19, 1.07 | 6.07, 0.68 | 8.19, 1.07 | 23.5 18.0 23.5 | 321 |
| 165 | 6.42, 0.40 | 6.40, 0.31 | 6.42, 0.40 | 18.9 18.8 18.9 | 153 |
| 180 | 7.87, 0.64 | 7.46, 0.29 | 7.87, 0.64 | 22.6 21.6 22.6 | 212 |
| 195 | 6.51, 1.32 | 6.55, 1.65 | 6.51, 1.32 | 19.7 20.1 19.7 | 682 |
| 210 | 6.33, 2.11 | 7.85, 0.43 | 6.33, 2.11 | 20.1 22.5 20.1 | 795 |
| 225 | 7.80, 1.63 | 10.23, 3.62 | 7.80, 1.63 | 23.0 29.2 23.0 | 1072 |
| 240 | 5.98, 0.47 | 5.81, 1.19 | 5.98, 0.47 | 17.7 17.7 17.7 | 442 |
| 255 | 6.28, 0.91 | 7.02, 0.52 | 6.28, 0.91 | 18.8 20.5 18.8 | 490 |
| 270 | 6.82, 0.21 | 5.77, 2.75 | 6.82, 0.21 | 19.9 20.0 19.9 | 723 |
| 285 | 7.10, 0.82 | 6.60, 0.39 | 7.10, 0.82 | 20.8 19.4 20.8 | 455 |
| 300 | 7.40, 0.43 | 7.04, 0.34 | 7.40, 0.43 | 21.4 20.5 21.4 | 279 |
| 315 | 7.62, 0.41 | 7.83, 0.31 | 7.62, 0.41 | 21.9 22.4 21.9 | 269 |
| 330 | 7.43, 0.59 | 9.11, 0.89 | 7.43, 0.59 | 21.5 25.4 21.5 | 502 |
| 345 | 8.44, 0.52 | 5.49, 3.60 | 8.44, 0.52 | 23.9 21.3 23.9 | 1316 |
| 360 | 8.78, 3.55 | 7.11, 0.69 | 8.78, 3.55 | 26.8 20.8 26.8 | 1968 |
| 375 | 7.60, 0.85 | 8.12, 0.63 | 7.60, 0.85 | 22.0 23.2 22.0 | 655 |
| 390 | 9.10, 1.79 | 9.69, 0.96 | 9.10, 1.79 | 25.8 26.5 25.8 | 1216 |
| 405 | 11.22, 4.29 | 12.99, 4.12 | 11.22, 4.29 | 31.2 33.4 31.2 | 3094 |
| 420 | 5.91, 3.41 | -0.29, 7.32 | 5.91, 3.41 | 21.6 37.9 21.6 | 5808 |
| 435 | 4.42, 2.55 | 3.56, 1.14 | 4.42, 2.55 | 16.6 10.7 16.6 | 2676 |
| 450 | 7.42, 1.97 | 5.32, 0.53 | 7.42, 1.97 | 22.5 15.7 22.5 | 1568 |
| 465 | 2.97, 4.31 | 6.40, 0.51 | 2.97, 4.31 | 21.2 18.9 21.2 | 4340 |
| 480 | 4.61, 0.77 | 6.33, 1.29 | 4.61, 0.77 | 13.7 19.2 13.7 | 1233 |
| 495 | 5.76, 0.40 | 6.76, 0.43 | 5.76, 0.40 | 17.0 19.8 17.0 | 513 |
| 510 | 6.51, 0.31 | 7.35, 0.30 | 6.51, 0.31 | 19.1 21.3 19.1 | 379 |
| 525 | 7.14, 0.31 | 7.92, 0.29 | 7.14, 0.31 | 20.8 22.6 20.8 | 363 |
| 540 | 7.78, 0.34 | 8.49, 0.31 | 7.78, 0.34 | 22.3 23.9 22.3 | 400 |
| 555 | 8.52, 0.43 | 9.11, 0.36 | 8.52, 0.43 | 24.0 25.3 24.0 | 484 |
| 570 | 9.49, 0.62 | 9.84, 0.44 | 9.49, 0.62 | 26.1 26.7 26.1 | 648 |
| 585 | 10.96, 1.07 | 10.73, 0.56 | 10.96, 1.07 | 28.9 28.4 28.9 | 999 |
| 600 | 13.69, 2.62 | 11.89, 0.75 | 13.69, 2.62 | 33.5 30.3 33.5 | 2046 |
| 615 | 16.37, 13.03 | 13.47, 1.10 | 16.37, 13.03 | 43.5 32.8 43.5 | 8159 |
| 630 | 1.18, 7.87 | 15.63, 1.91 | 1.18, 7.87 | 35.4 35.8 35.4 | 10349 |
| 645 | 3.88, 3.05 | 19.09, 2.98 | 3.88, 3.05 | 17.1 39.7 17.1 | 4845 |
| 660 | 7.52, 2.30 | 26.00, 6.94 | 7.52, 2.30 | 23.0 46.1 23.0 | 4156 |
| 675 | 11.08, 5.86 | 36.00, 29.59 | 11.08, 5.86 | 32.6 57.5 32.6 | 11327 |
| 690 | 3.50, 7.13 | -8.11, 29.52 | 3.50, 7.13 | 30.3 65.0 30.3 | 21332 |
| 705 | 7.13, 3.25 | 6.55, 22.15 | 7.13, 3.25 | 23.5 51.6 23.5 | 12007 |
| 720 | 12.36, 5.62 | -15.31, 27.67 | 12.36, 5.62 | 33.9 70.2 33.9 | 19313 |
| 735 | 9.81, 21.09 | -15.53, 8.10 | 9.81, 21.09 | 49.8 80.6 49.8 | 28482 |
| 750 | -1.70, 12.39 | -8.49, 3.47 | -1.70, 12.39 | 48.8 79.4 48.8 | 26085 |
| 765 | -4.62, 6.19 | -3.98, 2.92 | -4.62, 6.19 | 55.6 62.2 55.6 | 22690 |
| 780 | -0.46, 3.61 | -1.64, 6.75 | -0.46, 3.61 | 29.6 41.9 29.6 | 16122 |
| 795 | -0.93, 3.49 | -6.80, 4.07 | -0.93, 3.49 | 33.1 71.2 33.1 | 19073 |
| 810 | 1.06, 1.67 | -4.49, 1.42 | 1.06, 1.67 | 9.5 79.2 9.5 | 11883 |
| 825 | 3.26, 1.91 | -2.90, 0.80 | 3.26, 1.91 | 12.0 79.2 12.0 | 9453 |
| 840 | 4.39, 5.04 | -1.82, 0.56 | 4.39, 5.04 | 24.0 75.3 24.0 | 12335 |
| 855 | 1.12, 3.53 | -1.01, 0.44 | 1.12, 3.53 | 20.5 66.0 20.5 | 11825 |
| 870 | 3.67, 2.69 | -0.34, 0.40 | 3.67, 2.69 | 15.6 42.9 15.6 | 7234 |
| 885 | 5.90, 6.85 | 0.28, 0.45 | 5.90, 6.85 | 29.5 9.2 29.5 | 10608 |
| 900 | -3.34, 8.06 | 0.69, 0.82 | -3.34, 8.06 | 49.5 4.9 49.5 | 20162 |
| 915 | -2.24, 2.38 | 0.75, 0.61 | -2.24, 2.38 | 49.7 3.0 49.7 | 13978 |
| 930 | -0.37, 1.16 | 1.43, 0.62 | -0.37, 1.16 | 26.0 2.3 26.0 | 7942 |
| 945 | 0.91, 0.88 | 2.24, 1.33 | 0.91, 0.88 | 4.1 7.3 4.1 | 5016 |
| 960 | 2.03, 1.04 | 1.00, 3.55 | 2.03, 1.04 | 5.6 21.0 5.6 | 7524 |
| 975 | 2.90, 2.31 | -0.59, 1.38 | 2.90, 2.31 | 12.9 29.9 12.9 | 9367 |
| 990 | 1.15, 2.52 | 0.12, 0.53 | 1.15, 2.52 | 14.8 14.5 14.8 | 9383 |
| 1005 | 2.16, 1.65 | 0.61, 0.31 | 2.16, 1.65 | 8.7 2.2 8.7 | 5261 |
| 1020 | 3.41, 3.29 | 0.95, 0.28 | 3.41, 3.29 | 17.4 0.5 17.4 | 7564 |
| 1035 | -0.60, 5.22 | 1.06, 0.26 | -0.60, 5.22 | 34.4 0.4 34.4 | 15381 |
| 1050 | -1.17, 1.73 | 1.25, 0.15 | -1.17, 1.73 | 39.0 0.4 39.0 | 11510 |
| 1065 | -0.18, 0.73 | 1.43, 0.11 | -0.18, 0.73 | 24.2 0.8 24.2 | 6311 |
| 1080 | 0.45, 0.41 | 1.58, 0.09 | 0.45, 0.41 | 5.0 1.3 5.0 | 2725 |
| 1095 | 0.88, 0.28 | 1.70, 0.07 | 0.88, 0.28 | 0.6 1.8 0.6 | 1461 |
| 1110 | 1.19, 0.20 | 1.81, 0.06 | 1.19, 0.20 | 0.4 2.2 0.4 | 965 |
| 1125 | 1.42, 0.16 | 1.91, 0.06 | 1.42, 0.16 | 0.9 2.6 0.9 | 711 |
| 1140 | 1.62, 0.13 | 2.00, 0.05 | 1.62, 0.13 | 1.5 2.9 1.5 | 558 |
| 1155 | 1.78, 0.10 | 2.08, 0.05 | 1.78, 0.10 | 2.1 3.3 2.1 | 457 |
| 1170 | 1.92, 0.09 | 2.15, 0.04 | 1.92, 0.09 | 2.6 3.6 2.6 | 386 |
| 1185 | 2.03, 0.08 | 2.22, 0.04 | 2.03, 0.08 | 3.1 3.9 3.1 | 333 |
| 1200 | 2.14, 0.07 | 2.28, 0.04 | 2.14, 0.07 | 3.5 4.1 3.5 | 292 |
| 1215 | 2.23, 0.06 | 2.34, 0.03 | 2.23, 0.06 | 3.9 4.4 3.9 | 259 |
| 1230 | 2.31, 0.05 | 2.39, 0.03 | 2.31, 0.05 | 4.3 4.6 4.3 | 233 |
| 1245 | 2.39, 0.05 | 2.44, 0.03 | 2.39, 0.05 | 4.6 4.8 4.6 | 211 |

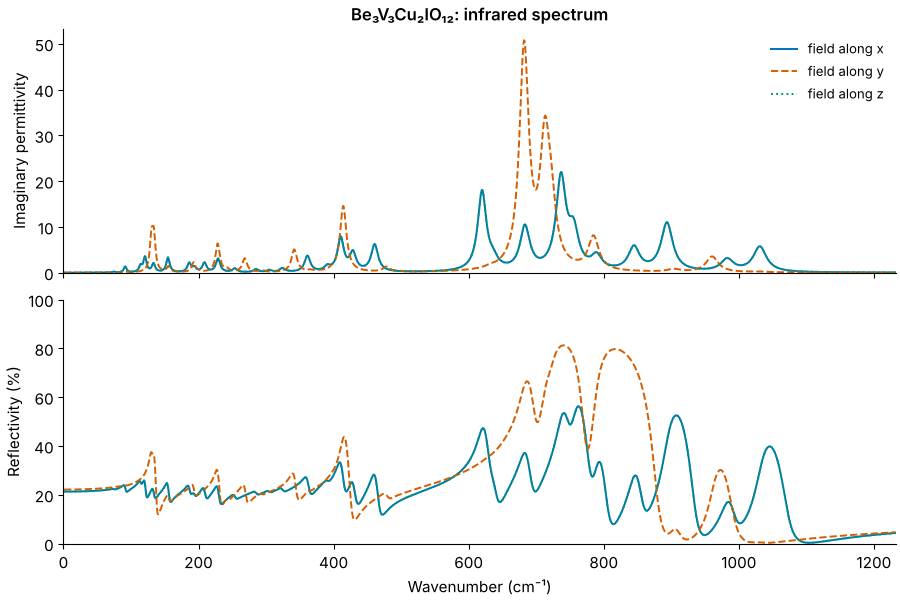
The imaginary permittivity (top) and the reflectivity at normal incidence (bottom) of polymorph S1 of Be3V3Cu2IO12, for light polarised along each Cartesian axis. Each line has an assumed width of 3 cm⁻¹ plus 2% of its frequency.

Without damping, the widest bands of negative permittivity are 894–935 cm⁻¹ along x and z; 785–877 cm⁻¹ along y.

## Error bars

The whole strength is 22286 ± 1 km/mol per formula unit. Worked out again, it changes by 0.1 with the field's response from the other k-mesh.

The error bars are numerical, and rounded up. They leave out the functional's own error, which is usually the larger, and all effects of temperature.

## Limits

Widths are assumed. Overtones, combinations, free carriers and the shifts that a powder's grains cause are left out.
